# Phonon polaritons: Sn4B6Pb5O18, polymorph F2

The nominal charges in Sn4B6Pb5O18 are Sn +2, B +3, Pb +2 and O -2.

## Ordering F2-6 (P1)

It stands for 44% of the polymorph at 300 K. Its modes are its own, so what follows isn't averaged with other orderings.

The modes are from r²SCAN+rVV10, and the response to a field from r²SCAN, in our DFT code.

Light and a polar vibration of the same frequency mix into a phonon polariton. Its wave vector is k = 2πν√ε(ν), where ε(ν) is ε∞ plus each mode's S/(ν₀² − ν²). The strengths S follow from the Born charges and the modes, and are printed in the log of the infrared spectrum.

With ε∞ of 4.474, 3.835 and 4.494 along x, y and z, and without damping, these give the following. A dash marks a negative permittivity, at which no wave travels. Only the diagonal is used, which is approximate in a crystal of this low symmetry.

| cm⁻¹ | ε xx | ε yy | ε zz | k/2π along x, y, z's fields (cm⁻¹) |
| --- | --- | --- | --- | --- |
| 20.4 | -4.92 | 10.49 | 3.28 | – 66 37 |
| 40.4 | 14.06 | 13.11 | 29.72 | 151 146 220 |
| 60.4 | 13.85 | 15.72 | 14.70 | 225 239 232 |
| 80.4 | 20.11 | 11.40 | 13.03 | 361 271 290 |
| 100.4 | 0.69 | -8.07 | -7.10 | 83 – – |
| 120.4 | 2.82 | -1.26 | 6.17 | 202 – 299 |
| 140.4 | 5.80 | -3.05 | 5.06 | 338 – 316 |
| 160.4 | 7.22 | -2.99 | 5.26 | 431 – 368 |
| 180.4 | 8.41 | 5.14 | 7.94 | 523 409 508 |
| 200.4 | 9.40 | 6.49 | 9.44 | 614 511 616 |
| 220.4 | 10.47 | 7.45 | 9.62 | 713 601 683 |
| 240.4 | 12.83 | 9.21 | 11.73 | 861 730 823 |
| 260.4 | 18.79 | 12.72 | 15.92 | 1129 929 1039 |
| 280.4 | -165.59 | 1.81 | 4.14 | – 377 571 |
| 300.4 | 20.45 | 16.45 | -20.40 | 1358 1218 – |
| 320.4 | -8.08 | 46.08 | -17.99 | – 2175 – |
| 340.4 | 4.67 | -2.60 | 1.56 | 736 – 425 |
| 360.4 | -4.52 | -4.77 | -0.26 | – – – |
| 380.4 | -1.64 | -0.62 | 0.25 | – – 189 |
| 400.4 | 1.21 | -0.38 | 1.58 | 440 – 503 |
| 420.4 | 2.29 | 0.59 | 2.43 | 637 322 655 |
| 440.4 | 2.96 | 1.29 | 3.06 | 758 501 770 |
| 460.4 | 3.44 | 1.77 | 3.50 | 853 612 862 |
| 480.4 | 3.81 | 2.12 | 3.86 | 937 700 944 |
| 500.4 | 4.13 | 2.41 | 4.18 | 1017 777 1023 |
| 520.4 | 4.44 | 2.65 | 4.48 | 1096 847 1102 |
| 540.4 | 4.81 | 2.86 | 4.84 | 1185 913 1189 |
| 560.4 | 5.64 | 3.05 | 5.49 | 1331 978 1313 |
| 580.4 | 2.12 | 3.04 | -6.45 | 844 1012 – |
| 600.4 | 6.16 | 3.37 | 3.15 | 1491 1101 1066 |
| 620.4 | 3.51 | 3.37 | 1.49 | 1162 1138 758 |
| 640.4 | 3.60 | 3.61 | 3.66 | 1216 1217 1225 |
| 660.4 | 4.22 | 4.01 | 4.26 | 1357 1322 1363 |
| 680.4 | 4.50 | 4.54 | 4.54 | 1443 1450 1449 |
| 700.4 | 4.71 | 5.95 | 4.78 | 1519 1709 1531 |
| 720.4 | 4.34 | -50.50 | 2.51 | 1501 – 1141 |
| 740.4 | 4.71 | 0.30 | 4.80 | 1606 408 1621 |
| 760.4 | 4.94 | 1.94 | 4.96 | 1689 1060 1694 |
| 780.4 | 5.06 | 2.47 | 5.08 | 1756 1227 1759 |
| 800.4 | 5.17 | 2.75 | 5.19 | 1820 1328 1824 |
| 820.4 | 5.27 | 2.94 | 5.30 | 1883 1406 1888 |
| 840.4 | 5.37 | 3.07 | 5.40 | 1948 1473 1953 |
| 860.4 | 5.48 | 3.18 | 5.51 | 2013 1535 2020 |
| 880.4 | 5.58 | 3.28 | 5.63 | 2081 1596 2089 |
| 900.4 | 5.70 | 3.39 | 5.76 | 2150 1659 2160 |
| 920.4 | 5.83 | 3.56 | 5.92 | 2223 1737 2239 |
| 940.4 | 5.95 | -0.79 | 2.55 | 2293 – 1502 |
| 960.4 | 6.09 | 3.98 | 6.45 | 2371 1915 2439 |
| 980.4 | 6.23 | 3.01 | 6.20 | 2448 1701 2441 |
| 1000.4 | 6.45 | 3.24 | 6.45 | 2540 1801 2540 |
| 1020.4 | 6.68 | 3.34 | 6.71 | 2638 1866 2643 |
| 1040.4 | 6.97 | 3.41 | 7.01 | 2747 1922 2754 |
| 1060.4 | 7.32 | 3.47 | 7.38 | 2869 1974 2881 |
| 1080.4 | 7.77 | 3.52 | 7.86 | 3012 2026 3030 |
| 1100.4 | 8.38 | 3.57 | 8.52 | 3185 2079 3212 |
| 1120.4 | 9.23 | 3.63 | 9.46 | 3404 2134 3447 |
| 1140.4 | 10.55 | 3.71 | 10.98 | 3704 2195 3778 |
| 1160.4 | 12.87 | 3.83 | 13.84 | 4162 2271 4317 |
| 1180.4 | 18.14 | 4.14 | 21.79 | 5027 2402 5510 |
| 1200.4 | -48.76 | -33.86 | -1035.85 | – – – |
| 1220.4 | -20.22 | 3.15 | 1.17 | – 2165 1322 |
| 1240.4 | -14.04 | 3.11 | -29.18 | – 2188 – |
| 1260.4 | -13.26 | 3.77 | -5.56 | – 2448 – |
| 1280.4 | -3.70 | 3.28 | -2.95 | – 2318 – |
| 1300.4 | -1.23 | 3.55 | -1.01 | – 2448 – |
| 1320.4 | -0.29 | 3.24 | 0.04 | – 2378 269 |
| 1340.4 | 0.59 | 3.39 | 0.79 | 1030 2468 1191 |
| 1360.4 | 1.17 | 3.44 | 1.32 | 1470 2524 1560 |
| 1380.4 | 1.59 | 3.48 | 1.71 | 1741 2574 1805 |
| 1400.4 | 1.92 | 3.50 | 2.02 | 1940 2621 1990 |
| 1420.4 | 2.18 | 3.52 | 2.27 | 2097 2666 2138 |
| 1440.4 | 2.39 | 3.54 | 2.47 | 2228 2710 2263 |
| 1460.4 | 2.57 | 3.55 | 2.64 | 2342 2754 2373 |
| 1480.4 | 2.72 | 3.57 | 2.78 | 2443 2796 2470 |
| 1500.4 | 2.85 | 3.58 | 2.91 | 2534 2839 2559 |
| 1520.4 | 2.96 | 3.59 | 3.02 | 2618 2881 2641 |
| 1540.4 | 3.06 | 3.60 | 3.11 | 2696 2923 2717 |
| 1560.4 | 3.15 | 3.61 | 3.20 | 2769 2964 2790 |
| 1580.4 | 3.23 | 3.62 | 3.27 | 2839 3006 2858 |
| 1600.4 | 3.30 | 3.62 | 3.34 | 2906 3047 2924 |
| 1620.4 | 3.36 | 3.63 | 3.40 | 2970 3088 2988 |
| 1640.4 | 3.42 | 3.64 | 3.45 | 3032 3129 3049 |
| 1660.4 | 3.47 | 3.64 | 3.51 | 3092 3170 3109 |

Where some of the whole tensor's principal values are negative and others positive the crystal is hyperbolic, and guides light on cones. These are the ranges over which the number of negative values stays the same, leaving out those narrower than 3 cm⁻¹:

| From (cm⁻¹) | To (cm⁻¹) | Signs |
| --- | --- | --- |
| 18 | 23 | one principal value negative |
| 94 | 99 | two negative |
| 100 | 103 | one principal value negative |
| 107 | 114 | one principal value negative |
| 125 | 130 | one principal value negative |
| 131 | 135 | one principal value negative |
| 139 | 143 | one principal value negative |
| 276 | 279 | one principal value negative |
| 282 | 289 | one principal value negative |
| 298 | 305 | one principal value negative |
| 307 | 312 | one principal value negative |
| 316 | 323 | two negative |
| 323 | 330 | all three negative |
| 334 | 341 | two negative |
| 342 | 347 | two negative |
| 347 | 350 | one principal value negative |
| 350 | 354 | two negative |
| 356 | 359 | two negative |
| 362 | 366 | one principal value negative |
| 368 | 377 | all three negative |
| 377 | 381 | two negative |
| 381 | 386 | two negative |
| 386 | 390 | two negative |
| 390 | 407 | one principal value negative |
| 727 | 735 | one principal value negative |
| 736 | 739 | one principal value negative |
| 1200 | 1211 | one principal value negative |
| 1213 | 1217 | two negative |
| 1224 | 1233 | one principal value negative |
| 1237 | 1244 | two negative |
| 1244 | 1252 | two negative |
| 1253 | 1257 | one principal value negative |
| 1257 | 1261 | two negative |
| 1262 | 1307 | two negative |
| 1310 | 1318 | two negative |
| 1319 | 1328 | one principal value negative |

A flat face binds a surface polariton near where ε rises through −1, and a small sphere resonates where it rises through −2. Taking each axis as if it were isotropic, and leaving out crossings that lie within 1 cm⁻¹ of a mode with strength along that axis:

| Axis | ε = −1 (cm⁻¹) | ε = −2 (cm⁻¹) |
| --- | --- | --- |
| x | 21, 97, 100, 116, 288, 333, 343, 357, 361, 383, 572, 610, 1222, 1231, 1252, 1303, 1313 | 21, 97, 100, 116, 288, 330, 343, 356, 361, 379, 572, 609, 1222, 1231, 1251, 1293 |
| y | 95, 101, 109, 111, 116, 120, 129, 134, 141, 161, 318, 349, 364, 380, 385, 393, 722, 734, 1202 | 95, 101, 109, 116, 120, 128, 134, 141, 161, 318, 340, 348, 363, 378, 383, 388, 722, 732, 1202 |
| z | 20, 31, 95, 102, 278, 302, 307, 330, 340, 347, 358, 367, 375, 592, 612, 1217, 1220, 1301 | 20, 31, 95, 102, 278, 302, 307, 330, 339, 346, 357, 367, 373, 592, 612, 1216, 1220, 1289 |

With a break of under 0.5 cm⁻¹ taken as none, the widest band in which ε is under −1 is 1257.4–1302.6 cm⁻¹ along x, 322.6–340.6 cm⁻¹ along y and 1236.8–1300.6 cm⁻¹ along z. Such a band can end within 1 cm⁻¹ of a mode, and so at a crossing that the table leaves out.

Along y the end at 340.6 cm⁻¹ is only a weak mode's break. With breaks of under 2 cm⁻¹ passed over, as a little damping would close them, the band goes on to 393.1 cm⁻¹.

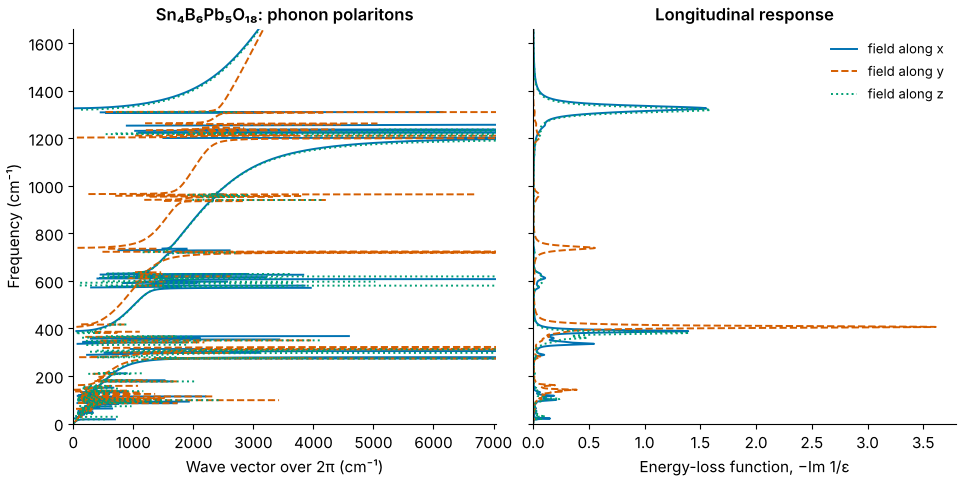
Left: the dispersion of light in ordering F2-6 (P1), without damping, for a field along each Cartesian axis. No wave travels where a curve is missing. Right: the energy-loss function with the assumed widths, which peaks at the longitudinal frequencies.

The widest ranges over which it is hyperbolic without a break, on a grid with steps of 0.28 cm⁻¹, are 1224–1328, 377–407 and 1200–1223 cm⁻¹.

## Ordering F2-1 (P1)

It stands for 29% of the polymorph at 300 K. Its modes are its own, so what follows isn't averaged with other orderings.

The modes are from r²SCAN+rVV10, and the response to a field from r²SCAN, in our DFT code.

Light and a polar vibration of the same frequency mix into a phonon polariton. Its wave vector is k = 2πν√ε(ν), where ε(ν) is ε∞ plus each mode's S/(ν₀² − ν²). The strengths S follow from the Born charges and the modes, and are printed in the log of the infrared spectrum.

With ε∞ of 4.491, 3.836 and 4.440 along x, y and z, and without damping, these give the following. A dash marks a negative permittivity, at which no wave travels. Only the diagonal is used, which is approximate in a crystal of this low symmetry.

| cm⁻¹ | ε xx | ε yy | ε zz | k/2π along x, y, z's fields (cm⁻¹) |
| --- | --- | --- | --- | --- |
| 20.4 | 13.01 | 11.11 | 12.95 | 74 68 73 |
| 40.4 | 16.35 | 12.99 | 15.23 | 163 146 158 |
| 60.4 | 17.30 | 12.89 | 3.00 | 251 217 105 |
| 80.4 | 15.28 | 27.58 | 20.97 | 314 422 368 |
| 100.4 | 8.31 | 17.21 | 37.24 | 289 417 613 |
| 120.4 | 4.14 | 7.98 | 6.99 | 245 340 318 |
| 140.4 | -64.15 | -2.82 | -299.78 | – – – |
| 160.4 | 7.65 | 3.18 | 9.68 | 444 286 499 |
| 180.4 | 8.59 | 4.69 | 7.77 | 529 391 503 |
| 200.4 | 9.76 | 6.27 | 8.25 | 626 502 576 |
| 220.4 | 10.61 | 7.35 | 9.35 | 718 598 674 |
| 240.4 | 13.46 | 9.11 | 11.52 | 882 726 816 |
| 260.4 | 25.03 | 13.69 | 17.26 | 1303 963 1082 |
| 280.4 | 42.77 | -85.67 | -88.86 | 1834 – – |
| 300.4 | 19.21 | 20.63 | 51.17 | 1317 1364 2149 |
| 320.4 | -12.32 | -7.25 | -7.96 | – – – |
| 340.4 | -2.55 | -14.58 | -4.09 | – – – |
| 360.4 | 0.68 | -4.51 | 0.62 | 296 – 284 |
| 380.4 | -2.13 | -2.81 | -1.94 | – – – |
| 400.4 | 1.38 | -0.58 | 1.07 | 470 – 415 |
| 420.4 | 2.07 | 0.56 | 1.89 | 605 314 577 |
| 440.4 | 3.01 | 1.26 | 2.88 | 764 495 747 |
| 460.4 | 3.48 | 1.75 | 3.37 | 859 610 845 |
| 480.4 | 3.85 | 2.12 | 3.75 | 942 700 930 |
| 500.4 | 4.16 | 2.42 | 4.07 | 1020 778 1009 |
| 520.4 | 4.46 | 2.66 | 4.38 | 1099 849 1090 |
| 540.4 | 4.81 | 2.88 | 4.76 | 1185 917 1180 |
| 560.4 | 5.76 | 3.09 | 5.66 | 1345 986 1334 |
| 580.4 | 5.43 | 3.29 | 4.45 | 1352 1052 1224 |
| 600.4 | -11.85 | 2.81 | -16.36 | – 1007 – |
| 620.4 | 6.50 | 3.72 | 5.95 | 1581 1197 1513 |
| 640.4 | 3.30 | 3.61 | 3.39 | 1164 1216 1179 |
| 660.4 | 4.14 | 4.01 | 4.18 | 1343 1323 1349 |
| 680.4 | 4.46 | 4.57 | 4.47 | 1437 1454 1439 |
| 700.4 | 4.69 | 6.03 | 4.72 | 1516 1720 1521 |
| 720.4 | 0.15 | -768.94 | 0.80 | 279 – 644 |
| 740.4 | 4.75 | 0.37 | 4.41 | 1614 448 1555 |
| 760.4 | 4.95 | 1.94 | 4.82 | 1691 1059 1669 |
| 780.4 | 5.07 | 2.47 | 4.96 | 1757 1226 1739 |
| 800.4 | 5.18 | 2.75 | 5.08 | 1821 1327 1804 |
| 820.4 | 5.28 | 2.93 | 5.19 | 1885 1405 1869 |
| 840.4 | 5.38 | 3.07 | 5.30 | 1950 1472 1934 |
| 860.4 | 5.49 | 3.18 | 5.41 | 2016 1535 2001 |
| 880.4 | 5.60 | 3.28 | 5.52 | 2083 1595 2069 |
| 900.4 | 5.72 | 3.39 | 5.65 | 2153 1659 2140 |
| 920.4 | 5.86 | 3.56 | 5.81 | 2229 1737 2218 |
| 940.4 | 5.87 | 4.65 | 6.44 | 2279 2028 2386 |
| 960.4 | 6.22 | 2.96 | 5.42 | 2396 1651 2235 |
| 980.4 | 6.25 | 3.08 | 6.09 | 2450 1721 2419 |
| 1000.4 | 6.46 | 3.27 | 6.33 | 2542 1810 2517 |
| 1020.4 | 6.70 | 3.37 | 6.58 | 2641 1872 2618 |
| 1040.4 | 6.98 | 3.43 | 6.88 | 2749 1927 2730 |
| 1060.4 | 7.34 | 3.49 | 7.26 | 2873 1980 2856 |
| 1080.4 | 7.80 | 3.54 | 7.74 | 3017 2033 3006 |
| 1100.4 | 8.42 | 3.59 | 8.40 | 3193 2086 3189 |
| 1120.4 | 9.32 | 3.66 | 9.37 | 3420 2143 3430 |
| 1140.4 | 10.74 | 3.74 | 10.97 | 3737 2206 3777 |
| 1160.4 | 13.41 | 3.88 | 14.18 | 4250 2287 4369 |
| 1180.4 | 20.85 | 4.29 | 24.84 | 5389 2445 5882 |
| 1200.4 | -323.16 | 1.76 | -38.74 | – 1593 – |
| 1220.4 | 15.51 | 3.30 | -0.26 | 4807 2217 – |
| 1240.4 | -22.03 | -0.05 | -91.89 | – – – |
| 1260.4 | 101.28 | 9.30 | -6.10 | 12684 3844 – |
| 1280.4 | -6.68 | 3.17 | -2.25 | – 2278 – |
| 1300.4 | -2.18 | 3.46 | 0.29 | – 2419 699 |
| 1320.4 | -0.61 | 3.28 | -2.60 | – 2391 – |
| 1340.4 | 0.41 | 3.39 | 0.59 | 857 2469 1032 |
| 1360.4 | 1.05 | 3.44 | 1.25 | 1395 2523 1522 |
| 1380.4 | 1.51 | 3.47 | 1.68 | 1699 2572 1791 |
| 1400.4 | 1.87 | 3.50 | 2.00 | 1913 2618 1983 |
| 1420.4 | 2.14 | 3.52 | 2.26 | 2079 2663 2133 |
| 1440.4 | 2.37 | 3.53 | 2.46 | 2216 2708 2259 |
| 1460.4 | 2.55 | 3.55 | 2.63 | 2334 2751 2368 |
| 1480.4 | 2.71 | 3.56 | 2.77 | 2437 2794 2465 |
| 1500.4 | 2.84 | 3.57 | 2.90 | 2530 2837 2553 |
| 1520.4 | 2.96 | 3.59 | 3.00 | 2616 2879 2634 |
| 1540.4 | 3.06 | 3.60 | 3.09 | 2695 2921 2710 |
| 1560.4 | 3.15 | 3.60 | 3.18 | 2770 2963 2781 |
| 1580.4 | 3.23 | 3.61 | 3.25 | 2840 3004 2849 |
| 1600.4 | 3.30 | 3.62 | 3.32 | 2908 3045 2914 |
| 1620.4 | 3.36 | 3.63 | 3.38 | 2972 3087 2977 |
| 1640.4 | 3.42 | 3.64 | 3.43 | 3035 3128 3038 |
| 1660.4 | 3.48 | 3.64 | 3.48 | 3095 3169 3097 |

Where some of the whole tensor's principal values are negative and others positive the crystal is hyperbolic, and guides light on cones. These are the ranges over which the number of negative values stays the same, leaving out those narrower than 3 cm⁻¹:

| From (cm⁻¹) | To (cm⁻¹) | Signs |
| --- | --- | --- |
| 96 | 101 | two negative |
| 115 | 119 | one principal value negative |
| 122 | 131 | one principal value negative |
| 137 | 141 | one principal value negative |
| 164 | 167 | one principal value negative |
| 267 | 271 | one principal value negative |
| 280 | 283 | one principal value negative |
| 283 | 287 | two negative |
| 288 | 291 | one principal value negative |
| 304 | 309 | one principal value negative |
| 310 | 314 | two negative |
| 314 | 320 | all three negative |
| 322 | 332 | two negative |
| 333 | 338 | two negative |
| 340 | 343 | two negative |
| 344 | 347 | all three negative |
| 349 | 355 | two negative |
| 359 | 364 | one principal value negative |
| 364 | 391 | two negative |
| 396 | 409 | one principal value negative |
| 625 | 630 | one principal value negative |
| 723 | 726 | one principal value negative |
| 727 | 734 | one principal value negative |
| 735 | 739 | one principal value negative |
| 1196 | 1199 | one principal value negative |
| 1200 | 1209 | two negative |
| 1209 | 1213 | one principal value negative |
| 1216 | 1221 | one principal value negative |
| 1226 | 1239 | one principal value negative |
| 1239 | 1247 | two negative |
| 1248 | 1256 | one principal value negative |
| 1261 | 1266 | two negative |
| 1269 | 1299 | two negative |
| 1300 | 1305 | one principal value negative |
| 1305 | 1310 | two negative |
| 1310 | 1318 | one principal value negative |
| 1318 | 1330 | two negative |

A flat face binds a surface polariton near where ε rises through −1, and a small sphere resonates where it rises through −2. Taking each axis as if it were isotropic, and leaving out crossings that lie within 1 cm⁻¹ of a mode with strength along that axis:

| Axis | ε = −1 (cm⁻¹) | ε = −2 (cm⁻¹) |
| --- | --- | --- |
| x | 99, 103, 115, 269, 289, 297, 306, 313, 331, 335, 341, 354, 383, 597, 630, 1212, 1215, 1236, 1248, 1257, 1266, 1313 | 99, 103, 115, 269, 289, 297, 306, 313, 330, 334, 341, 352, 381, 597, 1212, 1235, 1247, 1257, 1266, 1302 |
| y | 99, 103, 129, 156, 165, 324, 353, 362, 390, 396, 733, 736, 1197, 1240 | 99, 103, 128, 139, 156, 165, 321, 324, 352, 362, 373, 385, 731, 1197 |
| z | 60, 98, 115, 165, 282, 284, 307, 331, 346, 359, 367, 383, 573, 592, 1209, 1220, 1228, 1291, 1307, 1323 | 60, 98, 115, 165, 282, 307, 330, 337, 358, 366, 380, 573, 1208, 1220, 1228, 1282, 1306, 1321 |

With a break of under 0.5 cm⁻¹ taken as none, the widest band in which ε is under −1 is 1268.8–1313.2 cm⁻¹ along x, 332.6–352.5 cm⁻¹ along y and 1239.0–1290.9 cm⁻¹ along z. Such a band can end within 1 cm⁻¹ of a mode, and so at a crossing that the table leaves out.

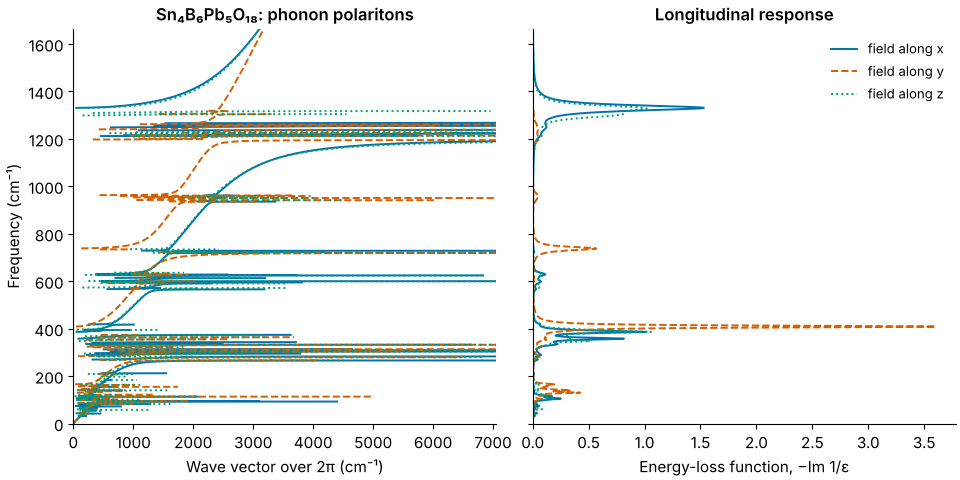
Left: the dispersion of light in ordering F2-1 (P1), without damping, for a field along each Cartesian axis. No wave travels where a curve is missing. Right: the energy-loss function with the assumed widths, which peaks at the longitudinal frequencies.

The widest ranges over which it is hyperbolic without a break, on a grid with steps of 0.28 cm⁻¹, are 1226–1332, 356–409 and 1196–1221 cm⁻¹.

## Ordering F2-13 (P1)

It stands for 26% of the polymorph at 300 K. Its modes are its own, so what follows isn't averaged with other orderings.

The modes are from r²SCAN+rVV10, and the response to a field from r²SCAN, in our DFT code.

Light and a polar vibration of the same frequency mix into a phonon polariton. Its wave vector is k = 2πν√ε(ν), where ε(ν) is ε∞ plus each mode's S/(ν₀² − ν²). The strengths S follow from the Born charges and the modes, and are printed in the log of the infrared spectrum.

With ε∞ of 4.612, 3.869 and 4.536 along x, y and z, and without damping, these give the following. A dash marks a negative permittivity, at which no wave travels. Only the diagonal is used, which is approximate in a crystal of this low symmetry.

| cm⁻¹ | ε xx | ε yy | ε zz | k/2π along x, y, z's fields (cm⁻¹) |
| --- | --- | --- | --- | --- |
| 20.4 | 9.99 | 11.14 | 13.21 | 64 68 74 |
| 40.4 | 14.25 | 11.27 | 18.05 | 153 136 172 |
| 60.4 | 5.15 | 1.04 | 1.94 | 137 61 84 |
| 80.4 | 17.29 | 13.37 | 15.92 | 334 294 321 |
| 100.4 | -0.81 | 22.85 | -21.98 | – 480 – |
| 120.4 | 3.97 | -15.18 | 2.16 | 240 – 177 |
| 140.4 | -0.54 | -6.48 | 6.60 | – – 361 |
| 160.4 | 7.53 | -14.00 | 6.44 | 440 – 407 |
| 180.4 | 8.93 | 4.60 | 8.45 | 539 387 524 |
| 200.4 | 10.09 | 6.07 | 9.71 | 637 494 625 |
| 220.4 | 11.82 | 7.24 | 9.63 | 758 593 684 |
| 240.4 | 15.99 | 9.27 | 12.38 | 961 732 846 |
| 260.4 | -32.85 | 11.63 | 16.02 | – 888 1042 |
| 280.4 | 44.39 | 15.16 | 23.92 | 1868 1092 1371 |
| 300.4 | 17.08 | 22.62 | 20.62 | 1242 1429 1364 |
| 320.4 | 8.99 | 9.92 | -12.20 | 961 1009 – |
| 340.4 | 9.05 | -22.71 | -13.31 | 1024 – – |
| 360.4 | 8.10 | 4.05 | -0.69 | 1026 725 – |
| 380.4 | 0.61 | -2.26 | -0.43 | 297 – – |
| 400.4 | 0.87 | -0.43 | 1.53 | 373 – 496 |
| 420.4 | 2.06 | 0.68 | 2.46 | 603 346 659 |
| 440.4 | 2.91 | 1.35 | 3.07 | 751 512 771 |
| 460.4 | 3.44 | 1.83 | 3.51 | 853 623 863 |
| 480.4 | 3.84 | 2.19 | 3.87 | 941 711 945 |
| 500.4 | 4.19 | 2.48 | 4.19 | 1024 787 1024 |
| 520.4 | 4.52 | 2.72 | 4.51 | 1107 858 1105 |
| 540.4 | 4.94 | 2.93 | 4.91 | 1201 925 1197 |
| 560.4 | 6.16 | 3.14 | 5.91 | 1391 994 1362 |
| 580.4 | 3.59 | 3.28 | 11.92 | 1100 1051 2003 |
| 600.4 | 1.76 | 3.22 | 2.67 | 797 1078 981 |
| 620.4 | 5.30 | 5.04 | 54.58 | 1429 1393 4583 |
| 640.4 | 3.14 | 3.62 | 3.89 | 1134 1219 1263 |
| 660.4 | 4.31 | 4.06 | 4.38 | 1371 1331 1382 |
| 680.4 | 4.61 | 4.62 | 4.65 | 1461 1463 1466 |
| 700.4 | 4.83 | 6.09 | 4.90 | 1539 1728 1550 |
| 720.4 | 5.30 | -57.21 | -1.36 | 1659 – – |
| 740.4 | 4.88 | 0.37 | 4.57 | 1636 449 1583 |
| 760.4 | 5.08 | 1.94 | 4.94 | 1714 1060 1690 |
| 780.4 | 5.20 | 2.48 | 5.09 | 1780 1229 1760 |
| 800.4 | 5.32 | 2.77 | 5.21 | 1845 1332 1826 |
| 820.4 | 5.42 | 2.96 | 5.32 | 1910 1411 1892 |
| 840.4 | 5.53 | 3.10 | 5.43 | 1976 1479 1958 |
| 860.4 | 5.63 | 3.21 | 5.54 | 2042 1541 2026 |
| 880.4 | 5.75 | 3.31 | 5.67 | 2111 1603 2096 |
| 900.4 | 5.87 | 3.43 | 5.82 | 2182 1667 2172 |
| 920.4 | 6.02 | 3.61 | 6.05 | 2258 1749 2264 |
| 940.4 | 6.25 | 3.51 | 7.09 | 2351 1761 2504 |
| 960.4 | 6.24 | 3.90 | 5.88 | 2400 1897 2329 |
| 980.4 | 6.41 | 2.86 | 6.18 | 2482 1658 2436 |
| 1000.4 | 6.64 | 3.25 | 6.42 | 2577 1804 2534 |
| 1020.4 | 6.89 | 3.37 | 6.68 | 2678 1874 2637 |
| 1040.4 | 7.19 | 3.45 | 6.98 | 2790 1932 2748 |
| 1060.4 | 7.57 | 3.51 | 7.35 | 2917 1987 2875 |
| 1080.4 | 8.06 | 3.57 | 7.83 | 3067 2041 3023 |
| 1100.4 | 8.72 | 3.63 | 8.48 | 3250 2096 3204 |
| 1120.4 | 9.70 | 3.70 | 9.43 | 3490 2154 3440 |
| 1140.4 | 11.30 | 3.79 | 10.97 | 3834 2221 3778 |
| 1160.4 | 14.60 | 3.97 | 14.13 | 4433 2313 4362 |
| 1180.4 | 31.93 | 5.10 | 31.54 | 6671 2667 6629 |
| 1200.4 | 67.20 | 4.19 | 33.19 | 9840 2457 6915 |
| 1220.4 | -13.52 | 2.38 | -100.95 | – 1884 – |
| 1240.4 | -163.56 | -4.53 | -87.18 | – – – |
| 1260.4 | 0.81 | 3.23 | -5.48 | 1137 2266 – |
| 1280.4 | -7.29 | 3.23 | -2.20 | – 2302 – |
| 1300.4 | -2.53 | 2.41 | -2.02 | – 2019 – |
| 1320.4 | -0.60 | 3.12 | -0.89 | – 2333 – |
| 1340.4 | 0.45 | 3.38 | 0.72 | 896 2465 1138 |
| 1360.4 | 1.10 | 3.45 | 1.33 | 1429 2525 1571 |
| 1380.4 | 1.58 | 3.49 | 1.75 | 1732 2577 1828 |
| 1400.4 | 1.93 | 3.51 | 2.07 | 1947 2625 2015 |
| 1420.4 | 2.21 | 3.54 | 2.32 | 2114 2671 2165 |
| 1440.4 | 2.44 | 3.56 | 2.53 | 2251 2716 2290 |
| 1460.4 | 2.63 | 3.57 | 2.70 | 2369 2760 2398 |
| 1480.4 | 2.79 | 3.59 | 2.84 | 2473 2804 2496 |
| 1500.4 | 2.93 | 3.60 | 2.97 | 2567 2846 2584 |
| 1520.4 | 3.05 | 3.61 | 3.07 | 2653 2889 2665 |
| 1540.4 | 3.15 | 3.62 | 3.17 | 2733 2931 2742 |
| 1560.4 | 3.24 | 3.63 | 3.25 | 2809 2973 2814 |
| 1580.4 | 3.32 | 3.64 | 3.33 | 2880 3015 2882 |
| 1600.4 | 3.39 | 3.65 | 3.39 | 2948 3057 2948 |
| 1620.4 | 3.46 | 3.66 | 3.45 | 3013 3098 3011 |
| 1640.4 | 3.52 | 3.66 | 3.51 | 3077 3139 3072 |
| 1660.4 | 3.57 | 3.67 | 3.56 | 3138 3181 3132 |

Where some of the whole tensor's principal values are negative and others positive the crystal is hyperbolic, and guides light on cones. These are the ranges over which the number of negative values stays the same, leaving out those narrower than 3 cm⁻¹:

| From (cm⁻¹) | To (cm⁻¹) | Signs |
| --- | --- | --- |
| 91 | 97 | one principal value negative |
| 108 | 111 | one principal value negative |
| 115 | 119 | one principal value negative |
| 119 | 124 | one principal value negative |
| 124 | 128 | one principal value negative |
| 152 | 156 | one principal value negative |
| 160 | 163 | one principal value negative |
| 259 | 264 | one principal value negative |
| 275 | 279 | one principal value negative |
| 284 | 291 | two negative |
| 291 | 299 | one principal value negative |
| 310 | 314 | two negative |
| 317 | 322 | two negative |
| 322 | 327 | two negative |
| 330 | 334 | two negative |
| 337 | 345 | two negative |
| 345 | 352 | all three negative |
| 353 | 357 | all three negative |
| 357 | 361 | two negative |
| 362 | 366 | two negative |
| 367 | 370 | two negative |
| 371 | 375 | two negative |
| 376 | 382 | two negative |
| 382 | 390 | one principal value negative |
| 390 | 396 | two negative |
| 397 | 407 | one principal value negative |
| 723 | 727 | one principal value negative |
| 728 | 735 | one principal value negative |
| 736 | 739 | one principal value negative |
| 1185 | 1194 | one principal value negative |
| 1204 | 1212 | one principal value negative |
| 1212 | 1216 | one principal value negative |
| 1218 | 1222 | two negative |
| 1223 | 1228 | one principal value negative |
| 1230 | 1240 | one principal value negative |
| 1240 | 1250 | two negative |
| 1252 | 1259 | two negative |
| 1259 | 1267 | one principal value negative |
| 1269 | 1299 | two negative |
| 1300 | 1304 | two negative |
| 1304 | 1314 | one principal value negative |
| 1315 | 1323 | two negative |
| 1323 | 1336 | one principal value negative |

A flat face binds a surface polariton near where ε rises through −1, and a small sphere resonates where it rises through −2. Taking each axis as if it were isotropic, and leaving out crossings that lie within 1 cm⁻¹ of a mode with strength along that axis:

| Axis | ε = −1 (cm⁻¹) | ε = −2 (cm⁻¹) |
| --- | --- | --- |
| x | 16, 90, 96, 100, 264, 291, 318, 328, 333, 357, 372, 394, 600, 626, 1188, 1211, 1217, 1225, 1230, 1250, 1259, 1311, 1317 | 16, 90, 264, 290, 318, 327, 332, 356, 369, 393, 626, 1188, 1211, 1217, 1224, 1230, 1250, 1258, 1302 |
| y | 105, 109, 117, 127, 134, 141, 155, 162, 277, 287, 319, 329, 331, 359, 364, 387, 395, 734, 970, 1186, 1241 | 105, 109, 117, 126, 141, 155, 162, 277, 287, 319, 328, 358, 364, 382, 391, 732 |
| z | 54, 105, 116, 278, 290, 359, 379, 583, 1189, 1206, 1236, 1291, 1320 | 105, 116, 277, 290, 356, 378, 583, 1189, 1206, 1236, 1282, 1318 |

With a break of under 0.5 cm⁻¹ taken as none, the widest band in which ε is under −1 is 1268.9–1311.4 cm⁻¹ along x, 370.3–386.9 cm⁻¹ along y and 1239.9–1291.3 cm⁻¹ along z. Such a band can end within 1 cm⁻¹ of a mode, and so at a crossing that the table leaves out.

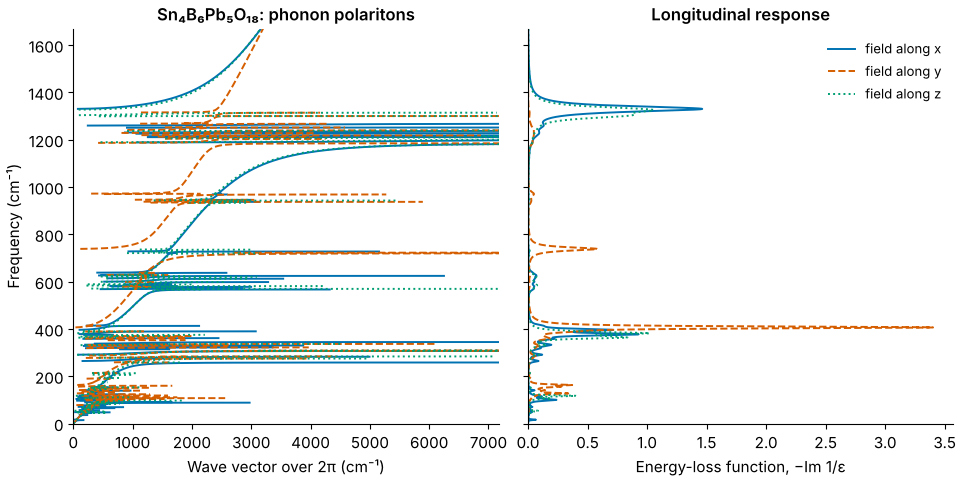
Left: the dispersion of light in ordering F2-13 (P1), without damping, for a field along each Cartesian axis. No wave travels where a curve is missing. Right: the energy-loss function with the assumed widths, which peaks at the longitudinal frequencies.

The widest ranges over which it is hyperbolic without a break, on a grid with steps of 0.28 cm⁻¹, are 1268–1336, 1212–1267 and 376–407 cm⁻¹.
